# Inelastic neutron scattering: VBSO3, polymorph S15

The nominal charges in VBSO3 are V +5, B +3, S -2 and O -2.

The phonons here are calculated in the learned interatomic potential that was used for the structure search.

A neutron that creates a phonon loses that phonon's energy, so the scattering at each momentum transfer Q maps the spectrum. For one mode of angular frequency ω and eigenvector e, the strength is |Σ b·exp(−Q·U·Q/2)·(Q·e)/√m|²·(n + 1)·ħ/(2ω). Σ runs over the primitive cell's N atoms, b is the natural element's coherent scattering length in pymatgen's table, U the atom's mean square displacement, m its mass and n the mode's occupation. The dynamical matrix is taken at Q with the atoms' positions in its phases, so e already holds the phase factor through which the atoms interfere. S(Q, E) is the sum of the strengths in an energy bin, averaged over the directions of Q, and divided by N and by the bin's width. Modes under 0.1 THz are left out.

## Polymorph S15

The phonons are the learned potential's, from a supercell of 3120 atoms. In each of 40 shells of Q, 0.25 1/Å thick, 100 vectors were drawn at random. The table gives S(Q, E) in thousandths of fm² per meV and atom, averaged over ranges of Q in 1/Å. Empty rows are skipped. Below the optical modes the scattering comes from few of the vectors, and is the least sure. Warming fills the low modes, but its thermal factor also weakens every one-phonon line, so the warm spectrum can lie under the cold one at high energies.

| Energy (meV) | 20 K, Q 0 to 2 | 20 K, Q 2 to 4 | 20 K, Q 4 to 6 | 20 K, Q 6 to 8 | 20 K, Q 8 to 10 | 300 K, Q 2 to 10 |
| --- | --- | --- | --- | --- | --- | --- |
| 0.0 to 2.6 | 0.2 | 1.3 | 6.5 | 2.9 | 23.4 | 57.2 |
| 2.6 to 5.2 | 0.4 | 2.2 | 13.0 | 18.0 | 17.3 | 60.5 |
| 5.2 to 7.8 | 0.8 | 7.5 | 23.7 | 35.8 | 49.2 | 91.3 |
| 7.8 to 10.4 | 2.0 | 14.7 | 40.5 | 69.5 | 99.0 | 122.1 |
| 10.4 to 13.0 | 2.3 | 17.9 | 46.2 | 73.3 | 113.1 | 105.1 |
| 13.0 to 15.5 | 2.6 | 18.2 | 46.7 | 83.7 | 124.4 | 101.1 |
| 15.5 to 18.1 | 2.0 | 13.0 | 35.2 | 60.2 | 90.3 | 69.6 |
| 18.1 to 20.7 | 1.7 | 15.2 | 39.6 | 66.3 | 98.7 | 72.2 |
| 20.7 to 23.3 | 1.6 | 13.3 | 35.4 | 58.3 | 89.0 | 60.4 |
| 23.3 to 25.9 | 1.7 | 9.6 | 28.7 | 45.6 | 71.6 | 44.8 |
| 25.9 to 28.5 | 1.3 | 9.2 | 28.8 | 43.5 | 67.1 | 41.6 |
| 28.5 to 31.1 | 1.7 | 10.6 | 31.2 | 54.3 | 78.0 | 46.0 |
| 31.1 to 33.7 | 1.4 | 7.4 | 23.2 | 36.5 | 57.0 | 31.1 |
| 33.7 to 36.3 | 1.7 | 8.9 | 27.7 | 42.4 | 63.6 | 35.5 |
| 36.3 to 38.9 | 0.9 | 5.2 | 15.0 | 23.9 | 36.8 | 19.5 |
| 38.9 to 41.4 | 1.1 | 7.1 | 19.1 | 33.8 | 53.1 | 26.4 |
| 41.4 to 44.0 | 0.7 | 4.2 | 11.8 | 19.4 | 32.1 | 15.3 |
| 44.0 to 46.6 | 0.7 | 4.1 | 10.7 | 18.2 | 27.4 | 13.7 |
| 46.6 to 49.2 | 1.2 | 6.5 | 17.6 | 32.4 | 46.8 | 23.6 |
| 49.2 to 51.8 | 1.2 | 6.7 | 15.8 | 25.6 | 42.3 | 20.5 |
| 51.8 to 54.4 | 0.5 | 2.3 | 6.7 | 13.2 | 17.6 | 8.7 |
| 54.4 to 57.0 | 0.9 | 4.6 | 11.9 | 21.5 | 30.5 | 14.8 |
| 57.0 to 59.6 | 0.9 | 4.4 | 11.4 | 18.4 | 30.6 | 14.5 |
| 59.6 to 62.2 | 0.6 | 2.9 | 7.2 | 13.0 | 21.1 | 9.7 |
| 62.2 to 64.8 | 0.9 | 4.4 | 14.0 | 22.9 | 32.6 | 15.8 |
| 64.8 to 67.4 | 0.1 | 0.6 | 2.1 | 3.2 | 6.4 | 2.5 |
| 67.4 to 69.9 | 0.0 | 0.1 | 0.8 | 0.8 | 1.5 | 0.7 |
| 69.9 to 72.5 | 0.5 | 3.1 | 12.8 | 20.0 | 31.8 | 14.2 |
| 72.5 to 75.1 | 1.0 | 4.0 | 22.7 | 30.4 | 52.3 | 22.5 |
| 80.3 to 82.9 | 0.5 | 2.5 | 12.3 | 19.1 | 27.6 | 12.7 |
| 82.9 to 85.5 | 0.2 | 2.9 | 8.8 | 16.1 | 27.3 | 11.2 |
| 85.5 to 88.1 | 0.1 | 3.0 | 8.7 | 15.3 | 22.7 | 9.9 |
| 88.1 to 90.7 | 0.1 | 2.5 | 7.2 | 12.3 | 20.3 | 8.5 |
| 90.7 to 93.3 | 0.1 | 2.5 | 7.9 | 10.9 | 17.5 | 7.7 |
| 103.6 to 106.2 | 0.2 | 0.8 | 3.3 | 5.8 | 9.3 | 4.0 |
| 106.2 to 108.8 | 0.6 | 1.8 | 8.4 | 12.1 | 19.3 | 8.5 |
| 111.4 to 114.0 | 0.5 | 3.1 | 7.8 | 14.3 | 20.1 | 9.0 |
| 119.2 to 121.8 | 0.4 | 1.7 | 4.4 | 8.7 | 12.7 | 5.6 |
| 121.8 to 124.3 | 0.4 | 1.4 | 3.1 | 8.7 | 10.0 | 4.8 |
| 124.3 to 126.9 | 0.1 | 0.4 | 1.1 | 2.9 | 3.3 | 1.6 |
| 126.9 to 129.5 | 0.0 | 0.0 | 0.1 | 0.1 | 0.1 | 0.1 |
| 147.7 to 150.3 | 0.2 | 1.7 | 2.7 | 6.5 | 8.7 | 4.1 |
| 150.3 to 152.8 | 0.3 | 2.8 | 4.6 | 11.8 | 14.8 | 7.0 |
| 152.8 to 155.4 | 0.1 | 1.8 | 2.2 | 6.3 | 9.0 | 4.1 |
| 155.4 to 158.0 | 0.1 | 1.3 | 1.4 | 4.7 | 5.9 | 2.8 |
| 158.0 to 160.6 | 0.1 | 0.8 | 0.9 | 2.4 | 3.2 | 1.5 |
| 160.6 to 163.2 | 0.1 | 0.7 | 0.9 | 2.4 | 3.3 | 1.5 |
| 163.2 to 165.8 | 0.0 | 0.1 | 0.1 | 0.2 | 0.2 | 0.1 |
| 168.4 to 171.0 | 0.4 | 5.0 | 5.8 | 15.5 | 21.0 | 9.2 |
| 171.0 to 173.6 | 0.2 | 2.5 | 3.2 | 8.2 | 11.3 | 5.0 |
| 173.6 to 176.2 | 0.1 | 1.6 | 1.7 | 5.1 | 6.4 | 2.9 |
| 176.2 to 178.7 | 0.0 | 0.1 | 0.1 | 0.6 | 0.4 | 0.2 |

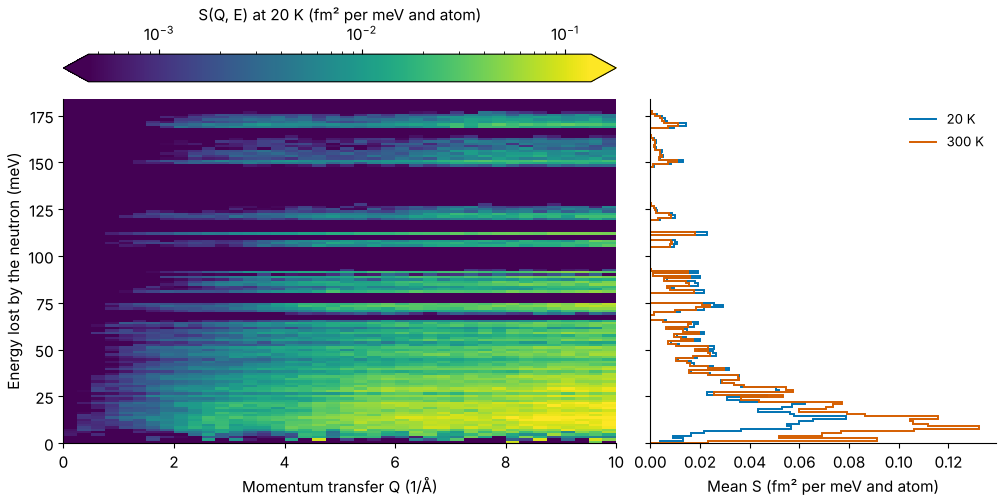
The coherent one-phonon scattering by a powder of S15 at 20 K (left, on a logarithmic scale), and its mean over Q from 2 to 10 1/Å at two temperatures (right). The speckle comes from sampling 100 vectors in each shell of Q.

These are the peaks of the mean spectrum at 20 K. A peak is a bin, 1.30 meV wide, that stands over three combined standard errors above the dip between it and any higher one. The search starts after the first bin that lies wholly above 0.1 THz, and at most the ten highest are listed.

| Energy (meV) | THz | S (fm² per meV and atom) | Standard error of S over ten batches of directions |
| --- | --- | --- | --- |
| 13.6 | 3.29 | 0.0787 | ±0.0026 |
| 21.4 | 5.17 | 0.0621 | ±0.0010 |
| 25.3 | 6.11 | 0.0468 | ±0.0020 |
| 27.8 | 6.73 | 0.0516 | ±0.0018 |
| 35.6 | 8.61 | 0.0357 | ±0.0008 |
| 39.5 | 9.55 | 0.0315 | ±0.0005 |
| 47.3 | 11.43 | 0.0263 | ±0.0014 |
| 51.2 | 12.37 | 0.0256 | ±0.0008 |
| 73.2 | 17.70 | 0.0292 | ±0.0010 |
| 112.0 | 27.09 | 0.0226 | ±0.0004 |

## Limits

The bars cover the sampling alone. Incoherent scattering, absorption, scattering by several phonons and the modes' widths are left out, as is which Q and E an instrument can reach. For these phonons DFT's structure of S15 was relaxed afresh in the learned potential, which changed it by −0.9% in volume and up to 0.70 Å in an atom's place. The phonons are those of the result, which can differ from the search's structure too. No separate long-range electric term is added to the phonons, so the splitting of longitudinal from transverse optical modes is missing at Γ and rough near it. Neutrons are strongly absorbed by natural B, and that absorption is left out. The potential has no spins, and magnetic scattering is left out.
